# Bound pairs of defects: Ca3Sc2Cr2S3F18, polymorph F1

The nominal charges in Ca3Sc2Cr2S3F18 are Ca +2, Sc +3, Cr +6, S -2 and F -1.

Defects of opposite charge attract, and two antisites that undo each other can sit side by side. So the cheapest neutral exchanges or pairs of vacancies were put in one cell and relaxed, the first on its chosen site and the second on the nearest site of its kind. A vacancy near its own interstitial wasn't tried. Such a pair may heal, but where it doesn't it can be much cheaper than the two apart. Such a cell is neutral, but its dipole still meets its images. That is taken away as for two point charges, of the size that the two have when apart, in the static permittivity, and half of it joins the error bar, taken at their nominal charges if those are larger.

The supercell of 112 atoms, the settings of VASP's r²SCAN+rVV10+U, the formation energy and the crystal's chemical potentials are those of the native point defects. There the perfect cell's energy was −961.1503 eV, and the band edges gave E_v = 1.318 eV and a gap of 2.61 eV.

## The Ca-on-Sc antisite with the Sc-on-Ca antisite

The two sites are 3.54 Å apart in the perfect crystal. VASP printed this energy after each step of the relaxation, in eV, and then these last iterations.

```
   1 F= -.95755346E+03 E0= -.95755346E+03  d E =-.227504E-33  mag=    24.0021
   1 F= -.96021164E+03 E0= -.96021164E+03  d E =-.960212E+03  mag=    24.0002
   2 F= -.96043590E+03 E0= -.96043590E+03  d E =-.960436E+03  mag=    24.0002
   3 F= -.96053312E+03 E0= -.96053312E+03  d E =-.960533E+03  mag=    24.0001
   4 F= -.96053729E+03 E0= -.96053729E+03  d E =-.960537E+03  mag=    23.9998
   5 F= -.96060116E+03 E0= -.96060116E+03  d E =-.960601E+03  mag=    23.9999
   6 F= -.96057904E+03 E0= -.96057904E+03  d E =-.960579E+03  mag=    23.9997
   7 F= -.96062375E+03 E0= -.96062375E+03  d E =-.960624E+03  mag=    24.0000
   8 F= -.96063043E+03 E0= -.96063043E+03  d E =-.960630E+03  mag=    24.0000
   9 F= -.96064115E+03 E0= -.96064115E+03  d E =-.960641E+03  mag=    24.0000
  10 F= -.96064859E+03 E0= -.96064859E+03  d E =-.960649E+03  mag=    23.9998
  11 F= -.96064944E+03 E0= -.96064944E+03  d E =-.960649E+03  mag=    24.0001
  12 F= -.96065095E+03 E0= -.96065095E+03  d E =-.960651E+03  mag=    23.9999
  13 F= -.96065470E+03 E0= -.96065470E+03  d E =-.960655E+03  mag=    24.0000
  14 F= -.96065674E+03 E0= -.96065674E+03  d E =-.960657E+03  mag=    24.0000
  15 F= -.96065742E+03 E0= -.96065742E+03  d E =-.960657E+03  mag=    24.0000
  16 F= -.96065744E+03 E0= -.96065744E+03  d E =-.960657E+03  mag=    24.0000
   1 F= -.96065857E+03 E0= -.96065857E+03  d E =-.252880E-41  mag=    24.0000

       N       E                     dE             d eps       ncg     rms          rms(c)
...
DAV:   4    -0.960653088482E+03    0.92034E-01   -0.44264E-01  2728   0.255E+00    0.663E-01
DAV:   5    -0.960662801589E+03   -0.97131E-02   -0.12104E-01  2800   0.915E-01    0.622E-01
DAV:   6    -0.960660375505E+03    0.24261E-02   -0.17172E-02  3064   0.387E-01    0.397E-01
DAV:   7    -0.960659085075E+03    0.12904E-02   -0.12154E-02  3048   0.360E-01    0.214E-01
DAV:   8    -0.960658764962E+03    0.32011E-03   -0.16926E-03  2072   0.144E-01    0.163E-01
DAV:   9    -0.960658574460E+03    0.19050E-03   -0.65642E-04  1352   0.113E-01
   1 F= -.96065857E+03 E0= -.96065857E+03  d E =-.252880E-41  mag=    24.0000

  free  energy   TOTEN  =      -960.65857446 eV
  energy  without entropy=     -960.65857446  energy(sigma->0) =     -960.65857446
```

With the other k-point the same atoms gave this.

```
   1 F= -.96062924E+03 E0= -.96062924E+03  d E =-.591810E-14  mag=    23.9999
```

Among the native defects, the two relaxed states gave these values.

| State | E_defect − E_perfect (eV) | Far atoms' constant (V) | E_corr (eV) | E_f against the pure elements, at E_F = 0 (eV) |
|---|---|---|---|---|
| Ca-on-Sc antisite at −1 | 8.173 | −0.031 | 0.241 | 2.76 |
| Sc-on-Ca antisite at +1 | −7.417 | 0.025 | 0.247 | −1.52 |

The pair's cell lies −960.6586 − (−961.1503) = 0.492 eV from the perfect one, and its largest force ended at 0.069 eV/Å. The relaxation and the second sampling of k took 61 min of wall time on 16 CPU cores. Far apart the two are cheapest at charges −1 and +1, where they cost (8.173) + (0.241) + (−7.417) + (0.247) = 1.245 eV, counting each one's difference and its correction. Two such point charges attract by 0.669 eV among their images and by 0.636 eV alone, so +0.034 eV is added to the pair's cell. Their binding energy is 1.245 − (0.525) = 0.72 ± 0.07 eV, where a positive value means that they attract. The error bar covers the k-points, the corrections and the three relaxations, and leaves out strain between images and the functional. An exchange adds and removes nothing, so the pair costs 0.53 eV under any conditions.

## The F-on-S antisite with the S-on-F antisite

The two sites are 2.84 Å apart in the perfect crystal. VASP printed this energy after each step of the relaxation, in eV, and then these last iterations.

```
   1 F= -.95271496E+03 E0= -.95271496E+03  d E =-.635411E-74  mag=    24.0001
   1 F= -.95536544E+03 E0= -.95536544E+03  d E =-.955365E+03  mag=    24.0003
   2 F= -.95596972E+03 E0= -.95596972E+03  d E =-.955970E+03  mag=    23.9992
   3 F= -.95643935E+03 E0= -.95643935E+03  d E =-.956439E+03  mag=    24.0016
   4 F= -.95662026E+03 E0= -.95662026E+03  d E =-.956620E+03  mag=    24.0010
   5 F= -.95685548E+03 E0= -.95685548E+03  d E =-.956855E+03  mag=    24.0007
   6 F= -.95687706E+03 E0= -.95687706E+03  d E =-.956877E+03  mag=    23.9994
   7 F= -.95705576E+03 E0= -.95705576E+03  d E =-.957056E+03  mag=    24.0006
   8 F= -.95705559E+03 E0= -.95705559E+03  d E =-.957056E+03  mag=    24.0002
   9 F= -.95712518E+03 E0= -.95712518E+03  d E =-.957125E+03  mag=    23.9998
  10 F= -.95710435E+03 E0= -.95710435E+03  d E =-.957104E+03  mag=    24.0003
  11 F= -.95715314E+03 E0= -.95715314E+03  d E =-.957153E+03  mag=    23.9998
  12 F= -.95716497E+03 E0= -.95716497E+03  d E =-.957165E+03  mag=    23.9999
  13 F= -.95718010E+03 E0= -.95718010E+03  d E =-.957180E+03  mag=    24.0002
  14 F= -.95718660E+03 E0= -.95718660E+03  d E =-.957187E+03  mag=    23.9999
  15 F= -.95719503E+03 E0= -.95719503E+03  d E =-.957195E+03  mag=    23.9996
  16 F= -.95720214E+03 E0= -.95720214E+03  d E =-.957202E+03  mag=    24.0002
  17 F= -.95721068E+03 E0= -.95721068E+03  d E =-.957211E+03  mag=    23.9998
  18 F= -.95722449E+03 E0= -.95722449E+03  d E =-.957224E+03  mag=    23.9999
  19 F= -.95722097E+03 E0= -.95722097E+03  d E =-.957221E+03  mag=    24.0001
  20 F= -.95724909E+03 E0= -.95724909E+03  d E =-.957249E+03  mag=    24.0000
  21 F= -.95726562E+03 E0= -.95726562E+03  d E =-.957266E+03  mag=    24.0000
  22 F= -.95727665E+03 E0= -.95727665E+03  d E =-.957277E+03  mag=    24.0001
  23 F= -.95729500E+03 E0= -.95729500E+03  d E =-.957295E+03  mag=    24.0001
  24 F= -.95730275E+03 E0= -.95730275E+03  d E =-.957303E+03  mag=    24.0000
  25 F= -.95731162E+03 E0= -.95731162E+03  d E =-.957312E+03  mag=    23.9999
  26 F= -.95731653E+03 E0= -.95731653E+03  d E =-.957317E+03  mag=    24.0000
  27 F= -.95732199E+03 E0= -.95732199E+03  d E =-.957322E+03  mag=    24.0000
  28 F= -.95732443E+03 E0= -.95732443E+03  d E =-.957324E+03  mag=    24.0000
  29 F= -.95733013E+03 E0= -.95733013E+03  d E =-.957330E+03  mag=    24.0000
  30 F= -.95733554E+03 E0= -.95733554E+03  d E =-.957336E+03  mag=    24.0000
  31 F= -.95734195E+03 E0= -.95734195E+03  d E =-.957342E+03  mag=    24.0000
  32 F= -.95734975E+03 E0= -.95734975E+03  d E =-.957350E+03  mag=    24.0000
  33 F= -.95735623E+03 E0= -.95735623E+03  d E =-.957356E+03  mag=    24.0000
  34 F= -.95735454E+03 E0= -.95735454E+03  d E =-.957355E+03  mag=    24.0000
  35 F= -.95736446E+03 E0= -.95736446E+03  d E =-.957364E+03  mag=    24.0000
  36 F= -.95736748E+03 E0= -.95736748E+03  d E =-.957367E+03  mag=    24.0000
   1 F= -.95736738E+03 E0= -.95736738E+03  d E =-.136854E-54  mag=    24.0000

       N       E                     dE             d eps       ncg     rms          rms(c)
...
DAV:   4    -0.957365705391E+03    0.42905E-01   -0.23350E-01  2592   0.155E+00    0.529E-01
DAV:   5    -0.957370170061E+03   -0.44647E-02   -0.56500E-02  2768   0.579E-01    0.617E-01
DAV:   6    -0.957369228735E+03    0.94133E-03   -0.78096E-03  2640   0.248E-01    0.423E-01
DAV:   7    -0.957367846963E+03    0.13818E-02   -0.54254E-03  2544   0.240E-01    0.295E-01
DAV:   8    -0.957367529167E+03    0.31780E-03   -0.24590E-03  2080   0.155E-01    0.103E-01
DAV:   9    -0.957367380964E+03    0.14820E-03   -0.52116E-04  1176   0.111E-01
   1 F= -.95736738E+03 E0= -.95736738E+03  d E =-.136854E-54  mag=    24.0000

  free  energy   TOTEN  =      -957.36738096 eV
  energy  without entropy=     -957.36738096  energy(sigma->0) =     -957.36738096
```

With the other k-point the same atoms gave this.

```
   1 F= -.95732972E+03 E0= -.95732972E+03  d E =-.126966E-13  mag=    23.9999
```

Among the native defects, the two relaxed states gave these values.

| State | E_defect − E_perfect (eV) | Far atoms' constant (V) | E_corr (eV) | E_f against the pure elements, at E_F = 0 (eV) |
|---|---|---|---|---|
| F-on-S antisite at 0 | 3.753 | 0.000 | 0.000 | −1.27 |
| S-on-F antisite at 0 | −0.115 | 0.000 | 0.000 | 4.91 |

The pair's cell lies −957.3674 − (−961.1503) = 3.783 eV from the perfect one, and its largest force ended at 0.060 eV/Å. The relaxation and the second sampling of k took 126 min of wall time on 16 CPU cores. Far apart the two are cheapest at charges 0 and 0, where they cost (3.753) + (0.000) + (−0.115) + (0.000) = 3.638 eV, counting each one's difference and its correction. Their binding energy is 3.638 − (3.783) = −0.14 ± 0.02 eV, where a positive value means that they attract. The error bar covers the k-points, the corrections and the three relaxations, and leaves out strain between images and the functional. An exchange adds and removes nothing, so the pair costs 3.78 eV under any conditions.

At the undoped crystal's Fermi level at 600 K a lone defect can take another charge. In their lowest charges there, the two cost 3.64 eV when F-rich and 3.39 eV when F-poor, so against those the neutral pair is bound by −0.14 and −0.39 eV. A charged pair wasn't tried, and could bind more.

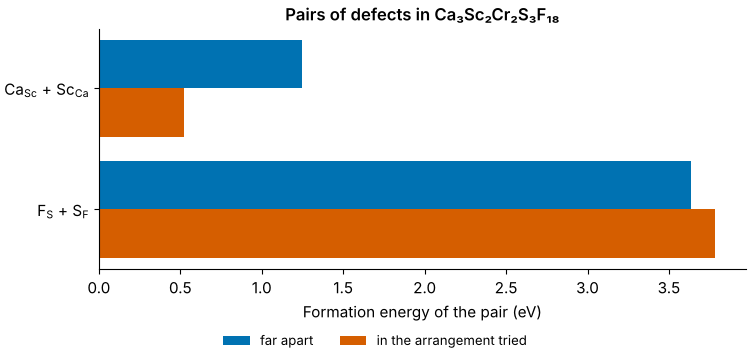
Each neutral pair's formation energy with its two defects far apart, and with the second on the nearest site of its kind to the first one's chosen site, which needn't be the closest pair in the crystal. The difference is their binding energy. A subscript is the site.

One arrangement of each pair was tried: the first defect on its chosen site, and the second on the nearest to that, which needn't be its own best. Another may bind more strongly.
